# Growing a film: the amorphous limit and substrates: Zn4HI7, polymorph S24

The nominal charges in Zn4HI7 are Zn +2, H -1 and I -1.

Five copies of S1, of 96 atoms each, were melted in the learned potential at 1600 K, which is superheated and no melting point, and held there for 8 ps. Each liquid was relaxed as it stood, and also cooled from 1200 to 320 K at 27.5 K/ps and then relaxed.

To melt it, the crystal was expanded and heated in steps. The slowest element's mean square displacement in each step, as the median of the five, and then in each held liquid over its second half:
```
1200 K  2.86 Å²
1600 K  5.44 Å²
in the liquids: 9.9 8.8 9.3 7.7 11.0 Å²
```

Energies in meV/atom at 0 K. Strongest Bragg peak (S1 has 1.00; above 0.5 not counted as a glass). Share of the nominal anions bonded to another one.
```
melt  quench   E - E(S1)  V/V(S1)  Bragg peak  paired anions
   1  at once      +77.6     1.13        0.23           0.00
   2  at once      +68.7     1.16        0.33           0.00
   3  at once      +73.6     1.17        0.18           0.00
   4  at once      +84.7     1.14        0.18           0.00
   5  at once      +93.9     1.18        0.29           0.00
   1  cooled       +64.4     1.25        0.19           0.00
   2  cooled       +55.0     1.16        0.29           0.00
   3  cooled       +55.7     1.20        0.28           0.00
   4  cooled       +65.9     1.17        0.26           0.00
   5  cooled       +50.3     1.20        0.17           0.00
at once: 5 glasses, lowest +68.7, mean +79.7, standard deviation 9.9
cooled: 5 glasses, lowest +50.3, mean +58.3, standard deviation 6.6
```

The samples are small and were cooled in picoseconds, so a real amorphous film would lie lower, and the limit is an upper bound. The standard deviation is between melts, and leaves out the error of the potential. Only lattices were compared, with nothing calculated of the interface or of reactions at it. Matches in large cells often arise by chance.

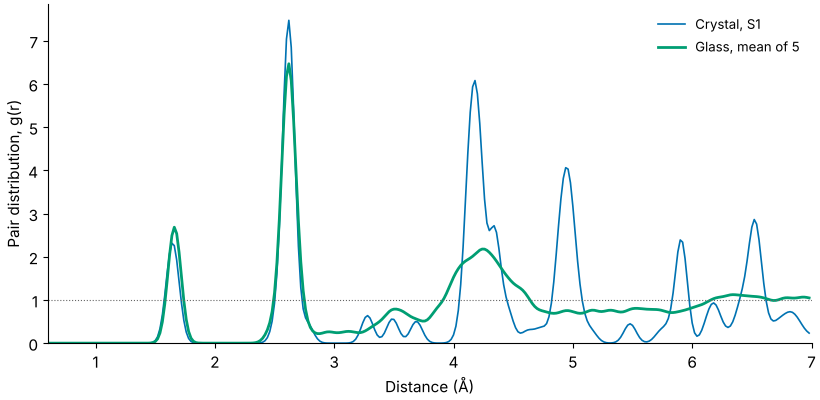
The pair distribution of all atoms in S1 and in the cooled glasses, broadened by 0.05 Å.

Each close polymorph's matches follow. Planes are indexed in the conventional cell on the first line, and a positive strain stretches the film.

```
S24: C2/c, a b c 10.239 12.919 13.013, angles 90.0 92.4 90.0, from DFT
substrate  face        film plane  cells, film:substrate  area (Å²)  film's strains (%)
Al2O3      (1 1 -2 0)  (1 1 0)                       1:3      106.6  +1.01 -1.55
substrates that match: 1 of 29
```

```
S7: C2, a b c 14.021 5.192 22.878, angles 90.0 103.1 90.0, from DFT
substrate  face        film plane  cells, film:substrate  area (Å²)  film's strains (%)
Al2O3      (0 1 -1 2)  (0 0 1)                       2:3       72.9  +1.62 -1.43
MgO        (1 1 1)     (2 0 -1)                     1:15      113.8  -0.71 -1.24
LiNbO3     (0 0 0 1)   (2 0 -1)                      1:5      113.3  -0.95 -1.47
substrates that match: 3 of 29
```

```
S1: P1, a b c 4.216 4.278 43.680, angles 90.0 87.4 89.9, from DFT
substrate  face        film plane  cells, film:substrate  area (Å²)  film's strains (%)
MgO        (0 0 1)     (0 0 1)                       1:2       17.5  -0.70 -2.14
InP        (0 0 1)     (0 0 1)                       1:1       17.3  -1.27 -2.70
substrates that match: 2 of 29
```

```
S2: P1, a b c 4.216 4.282 44.093, angles 90.0 92.7 90.0, from DFT
substrate  face        film plane  cells, film:substrate  area (Å²)  film's strains (%)
MgO        (0 0 1)     (0 0 1)                       1:2       17.5  -0.71 -2.24
InP        (0 0 1)     (0 0 1)                       1:1       17.3  -1.28 -2.80
substrates that match: 2 of 29
```

```
S3: C2, a b c 14.021 5.163 22.586, angles 90.0 102.6 90.0, from DFT
substrate  face        film plane  cells, film:substrate  area (Å²)  film's strains (%)
Al2O3      (0 1 -1 2)  (0 0 1)                       2:3       72.9  +1.63 -0.89
Cu         (1 1 1)     (2 0 -1)                     1:20      109.8  -1.50 -2.47
Au         (1 1 1)     (2 0 -1)                     1:15      109.3  -1.71 -2.67
MgO        (1 1 1)     (2 0 -1)                     1:15      113.8  +0.30 -0.69
LiNbO3     (0 0 0 1)   (2 0 -1)                      1:5      113.3  +0.05 -0.93
substrates that match: 5 of 29
```

```
S5: C2, a b c 14.037 5.195 22.206, angles 90.0 96.3 90.0, from DFT
substrate  face        film plane  cells, film:substrate  area (Å²)  film's strains (%)
Al2O3      (0 1 -1 2)  (0 0 1)                       2:3       72.9  +1.50 -1.49
MgO        (1 1 1)     (2 0 -1)                     1:15      113.8  -1.29 -1.49
LiNbO3     (0 0 0 1)   (2 0 -1)                      1:5      113.3  -1.53 -1.73
substrates that match: 3 of 29
```

```
S6: C222_1, a b c 5.189 14.086 22.131, angles 90.0 90.0 90.0, from DFT
substrate  face        film plane  cells, film:substrate  area (Å²)  film's strains (%)
Al2O3      (0 1 -1 2)  (0 0 1)                       2:3       72.9  +1.15 -1.38
MgO        (1 1 0)     (0 0 1)                       2:6       74.4  +2.96 -1.18
Cu         (1 1 1)     (0 1 0)                      1:20      109.8  -1.47 -2.95
SiC        (0 0 0 1)   (0 1 0)                      1:14      114.6  +2.61 -2.77
substrates that match: 4 of 29
```

```
S8: P1, a b c 5.269 7.513 43.533, angles 94.3 90.0 110.5, from DFT
substrate  face        film plane  cells, film:substrate  area (Å²)  film's strains (%)
Al2O3      (0 1 -1 2)  (0 0 1)                       2:3       72.9  +1.23 -2.88
substrates that match: 1 of 29
```

```
S4: C2, a b c 14.176 5.350 21.984, angles 90.0 105.4 90.0, from DFT
substrate  face        film plane  cells, film:substrate  area (Å²)  film's strains (%)
AlN        (0 0 0 1)   (1 0 0)                      1:14      116.6  +0.41 -1.25
CaF2       (0 0 1)     (1 0 0)                       1:8      117.2  +1.18 -1.52
Si         (0 0 1)     (1 0 0)                       1:8      118.1  +1.58 -1.12
GaP        (0 0 1)     (1 0 0)                       1:8      118.3  +1.67 -1.04
SiC        (0 0 0 1)   (1 0 0)                      1:14      114.6  -0.48 -2.12
LaAlO3     (0 1 -1 2)  (1 0 0)                       1:4      114.4  -0.14 -2.63
substrates that match: 6 of 29
```

Those substrates' conventional cells, in Å, as relaxed in r²SCAN+rVV10:
```
Al2O3    R-3c      4.750 4.750 12.962
MgO      Fm-3m     4.187 4.187 4.187
LiNbO3   R3c       5.115 5.115 13.844
InP      F-43m     5.887 5.887 5.887
Cu       Fm-3m     3.561 3.561 3.561
Au       Fm-3m     4.103 4.103 4.103
SiC      P6_3mc    3.074 3.074 10.063
AlN      P6_3mc    3.101 3.101 4.969
CaF2     Fm-3m     5.413 5.413 5.413
Si       Fd-3m     5.434 5.434 5.434
GaP      F-43m     5.439 5.439 5.439
LaAlO3   R-3c      5.351 5.351 13.075
```
